# Raman spectrum: Mg5Zn4O2F14, polymorph F1

The nominal charges in Mg5Zn4O2F14 are Mg +2, Zn +2, O -2 and F -1.

The state of this polymorph that was run is F1-1.

## The Raman tensors

A vibration scatters light if it changes the polarisability. The modes are from r²SCAN+rVV10. Each allowed mode was frozen in, by 0.03 Å for the atom that moves most and in both senses, and ε∞ was calculated for both in r²SCAN, in our DFT code, on a mesh of 6×4×1 k-points. The slope of the polarisability is V/4π times that of ε∞, and was averaged over the symmetry. This took the place of third-order perturbation theory, whose bound on its own error was 273% of the largest entry, and so over the 25% that is accepted.

Our DFT code returned these values of ε∞, as xx, yy, zz, yz, xz and xy, with the normal coordinate Q in Å √amu:

| cm⁻¹ | Symmetry | Q | At +Q | At −Q |
| --- | --- | --- | --- | --- |
| 49.1 | A″ | 0.5446 | 2.225214 2.411636 2.343948 -0.000022 0.000911 0.000561 | 2.225211 2.411633 2.343948 0.000023 0.000912 -0.000002 |
| 49.8 | A′ | 0.4393 | 2.225359 2.411038 2.343787 0.000000 0.000640 0.000000 | 2.225071 2.412117 2.344118 0.000000 0.001187 0.000000 |
| 58.1 | A″ | 0.5276 | 2.225197 2.411628 2.343952 0.000455 0.000911 0.000310 | 2.225197 2.411628 2.343952 -0.000455 0.000910 0.000249 |
| 78.9 | A′ | 0.4795 | 2.225238 2.411359 2.343875 0.000000 -0.000105 0.000000 | 2.225202 2.411851 2.344116 0.000000 0.001929 0.000000 |
| 91.6 | A′ | 0.3197 | 2.225236 2.411623 2.343652 0.000000 0.000997 0.000000 | 2.225328 2.411590 2.344313 0.000000 0.000831 0.000000 |
| 95.1 | A″ | 0.5460 | 2.225260 2.411877 2.344090 -0.000339 0.000909 0.000337 | 2.225261 2.411878 2.344090 0.000340 0.000911 0.000223 |
| 97.9 | A′ | 0.4150 | 2.224884 2.411349 2.343392 0.000000 0.001100 0.000000 | 2.225531 2.411774 2.344456 0.000000 0.000724 0.000000 |
| 103.5 | A″ | 0.4688 | 2.225254 2.411785 2.344113 0.000080 0.000909 0.000171 | 2.225251 2.411781 2.344113 -0.000079 0.000909 0.000388 |
| 114.2 | A′ | 0.3663 | 2.226692 2.414142 2.346047 0.000000 0.000356 0.000000 | 2.223832 2.409107 2.341954 0.000000 0.001479 0.000000 |
| 116.9 | A′ | 0.3903 | 2.228315 2.414129 2.346960 0.000000 0.001289 0.000000 | 2.222205 2.409117 2.341038 0.000000 0.000552 0.000000 |
| 121.0 | A′ | 0.3630 | 2.226139 2.411646 2.345219 0.000000 0.000616 0.000000 | 2.224445 2.411627 2.342811 0.000000 0.001197 0.000000 |
| 122.0 | A″ | 0.5966 | 2.225315 2.412054 2.344297 0.000054 0.000911 0.000555 | 2.225314 2.412059 2.344297 -0.000053 0.000911 0.000004 |
| 128.7 | A′ | 0.3607 | 2.226162 2.411089 2.344378 0.000000 0.001316 0.000000 | 2.224406 2.412263 2.343683 0.000000 0.000523 0.000000 |
| 148.7 | A″ | 0.4190 | 2.225224 2.411662 2.343971 0.000504 0.000903 0.000368 | 2.225224 2.411662 2.343971 -0.000504 0.000904 0.000191 |
| 148.7 | A′ | 0.3011 | 2.225203 2.412206 2.345133 0.000000 0.000471 0.000000 | 2.225313 2.411060 2.342865 0.000000 0.001306 0.000000 |
| 177.3 | A′ | 0.3370 | 2.224708 2.409626 2.341934 0.000000 0.000402 0.000000 | 2.225905 2.413821 2.346346 0.000000 0.001436 0.000000 |
| 178.3 | A″ | 0.4232 | 2.225254 2.411695 2.343983 -0.000353 0.000908 0.000303 | 2.225254 2.411694 2.343983 0.000354 0.000908 0.000255 |
| 188.6 | A′ | 0.4519 | 2.224934 2.411514 2.343708 0.000000 0.000936 0.000000 | 2.225876 2.412017 2.344598 0.000000 0.000895 0.000000 |
| 193.6 | A′ | 0.3842 | 2.227668 2.413297 2.346017 0.000000 0.000722 0.000000 | 2.222969 2.410009 2.342093 0.000000 0.001112 0.000000 |
| 197.5 | A′ | 0.3187 | 2.224379 2.410409 2.342469 0.000000 0.001072 0.000000 | 2.226211 2.412897 2.345653 0.000000 0.000809 0.000000 |
| 201.5 | A″ | 0.3456 | 2.225255 2.411677 2.343969 -0.000444 0.000910 0.000184 | 2.225255 2.411677 2.343969 0.000445 0.000910 0.000375 |
| 202.5 | A′ | 0.2243 | 2.224777 2.410792 2.342662 0.000000 0.000777 0.000000 | 2.225775 2.412478 2.345417 0.000000 0.001048 0.000000 |
| 227.3 | A″ | 0.1628 | 2.225176 2.411512 2.343901 -0.000829 0.000901 -0.000125 | 2.225178 2.411513 2.343901 0.000830 0.000902 0.000684 |
| 227.7 | A′ | 0.2466 | 2.225474 2.412164 2.345100 0.000000 0.001012 0.000000 | 2.225118 2.411138 2.343053 0.000000 0.000815 0.000000 |
| 236.0 | A″ | 0.1613 | 2.225172 2.411513 2.343900 0.000934 0.000915 0.000007 | 2.225174 2.411513 2.343900 -0.000933 0.000914 0.000551 |
| 236.3 | A′ | 0.4424 | 2.224564 2.411024 2.343289 0.000000 0.001642 0.000000 | 2.226377 2.412582 2.345228 0.000000 0.000173 0.000000 |
| 248.5 | A′ | 0.3430 | 2.224910 2.411051 2.343087 0.000000 0.001121 0.000000 | 2.225855 2.412445 2.345472 0.000000 0.000731 0.000000 |
| 251.2 | A′ | 0.3323 | 2.225694 2.411780 2.343975 0.000000 0.000919 0.000000 | 2.225158 2.411556 2.344259 0.000000 0.000895 0.000000 |
| 263.3 | A′ | 0.3202 | 2.225480 2.411630 2.343619 0.000000 0.001077 0.000000 | 2.225259 2.411645 2.344476 0.000000 0.000794 0.000000 |
| 267.2 | A′ | 0.4731 | 2.227233 2.412555 2.345884 0.000000 0.001506 0.000000 | 2.223651 2.411006 2.342833 0.000000 0.000243 0.000000 |
| 268.8 | A′ | 0.3284 | 2.225762 2.411373 2.343341 0.000000 0.000525 0.000000 | 2.225014 2.412052 2.345046 0.000000 0.001285 0.000000 |
| 278.6 | A″ | 0.2048 | 2.225160 2.411525 2.343895 0.000126 0.000897 0.000152 | 2.225161 2.411527 2.343895 -0.000125 0.000898 0.000406 |
| 279.5 | A′ | 0.3434 | 2.226372 2.412877 2.346063 0.000000 0.000794 0.000000 | 2.224392 2.410468 2.342149 0.000000 0.001029 0.000000 |
| 288.0 | A″ | 0.3379 | 2.225148 2.411550 2.343850 0.000152 0.000909 -0.000238 | 2.225150 2.411550 2.343850 -0.000151 0.000909 0.000796 |
| 291.2 | A″ | 0.2618 | 2.225149 2.411541 2.343886 0.000061 0.000914 0.000043 | 2.225150 2.411542 2.343886 -0.000060 0.000914 0.000516 |
| 294.0 | A′ | 0.3126 | 2.226429 2.413062 2.346643 0.000000 0.001133 0.000000 | 2.224298 2.410269 2.341560 0.000000 0.000698 0.000000 |
| 295.5 | A″ | 0.2738 | 2.225147 2.411550 2.343889 -0.000013 0.000919 0.000181 | 2.225147 2.411551 2.343889 0.000014 0.000919 0.000378 |
| 298.4 | A″ | 0.2433 | 2.225145 2.411558 2.343901 0.000313 0.000913 0.000207 | 2.225145 2.411558 2.343901 -0.000312 0.000912 0.000352 |
| 300.3 | A′ | 0.3492 | 2.224265 2.411004 2.343388 0.000000 0.000798 0.000000 | 2.226396 2.412426 2.344986 0.000000 0.001039 0.000000 |
| 312.3 | A″ | 0.2155 | 2.225166 2.411532 2.343889 -0.000012 0.000926 0.000506 | 2.225164 2.411531 2.343889 0.000012 0.000926 0.000053 |
| 319.7 | A″ | 0.1873 | 2.225173 2.411547 2.343908 -0.000350 0.000893 0.000223 | 2.225174 2.411548 2.343908 0.000351 0.000893 0.000336 |
| 334.1 | A′ | 0.1726 | 2.224530 2.411701 2.344011 0.000000 0.000507 0.000000 | 2.225943 2.411428 2.343830 0.000000 0.001296 0.000000 |
| 355.5 | A′ | 0.3427 | 2.225438 2.412022 2.344587 0.000000 0.000405 0.000000 | 2.225513 2.411454 2.343864 0.000000 0.001339 0.000000 |
| 362.8 | A′ | 0.3359 | 2.225466 2.412017 2.343909 0.000000 0.001142 0.000000 | 2.225401 2.411418 2.344338 0.000000 0.000719 0.000000 |
| 373.4 | A′ | 0.3723 | 2.227616 2.413637 2.346501 0.000000 0.001415 0.000000 | 2.223176 2.409806 2.341846 0.000000 0.000429 0.000000 |
| 385.5 | A′ | 0.3192 | 2.226511 2.412479 2.344312 0.000000 0.000871 0.000000 | 2.224186 2.410767 2.343718 0.000000 0.000859 0.000000 |
| 387.6 | A′ | 0.3370 | 2.225556 2.410793 2.343996 0.000000 0.001341 0.000000 | 2.224973 2.412437 2.343909 0.000000 0.000563 0.000000 |
| 393.9 | A′ | 0.2952 | 2.228289 2.413451 2.346632 0.000000 0.001101 0.000000 | 2.222340 2.409790 2.341453 0.000000 0.000742 0.000000 |
| 397.6 | A″ | 0.2942 | 2.225087 2.411472 2.343835 -0.000028 0.000913 0.000282 | 2.225087 2.411472 2.343835 0.000029 0.000913 0.000277 |
| 404.5 | A″ | 0.3229 | 2.225043 2.411456 2.343803 -0.000071 0.000946 0.000305 | 2.225043 2.411456 2.343803 0.000072 0.000946 0.000253 |
| 412.4 | A″ | 0.3459 | 2.224997 2.411446 2.343770 -0.000121 0.000844 0.000325 | 2.224997 2.411446 2.343770 0.000122 0.000844 0.000234 |
| 413.0 | A′ | 0.2624 | 2.225927 2.412250 2.344277 0.000000 0.000685 0.000000 | 2.224654 2.410979 2.343813 0.000000 0.001224 0.000000 |
| 417.9 | A′ | 0.3687 | 2.223540 2.410213 2.342244 0.000000 0.000623 0.000000 | 2.226896 2.412961 2.345792 0.000000 0.001299 0.000000 |
| 418.5 | A″ | 0.2981 | 2.225034 2.411473 2.343799 0.000215 0.000881 0.000133 | 2.225035 2.411475 2.343799 -0.000214 0.000881 0.000426 |
| 421.2 | A″ | 0.3484 | 2.224970 2.411436 2.343741 0.000044 0.000875 0.000282 | 2.224971 2.411436 2.343741 -0.000043 0.000875 0.000277 |
| 423.9 | A′ | 0.2205 | 2.223419 2.410700 2.342445 0.000000 0.001132 0.000000 | 2.227044 2.412488 2.345532 0.000000 0.000607 0.000000 |
| 435.2 | A′ | 0.3532 | 2.224581 2.409933 2.343106 0.000000 0.001222 0.000000 | 2.225718 2.413077 2.344789 0.000000 0.000634 0.000000 |
| 447.0 | A′ | 0.3073 | 2.225401 2.411675 2.344465 0.000000 0.001172 0.000000 | 2.224971 2.411309 2.343380 0.000000 0.000717 0.000000 |
| 454.2 | A′ | 0.3326 | 2.225294 2.412030 2.344270 0.000000 0.000854 0.000000 | 2.225010 2.410872 2.343495 0.000000 0.000942 0.000000 |
| 460.2 | A′ | 0.3078 | 2.225842 2.412221 2.344591 0.000000 0.000899 0.000000 | 2.224356 2.410685 2.343133 0.000000 0.000894 0.000000 |
| 466.0 | A′ | 0.3206 | 2.225730 2.412007 2.343642 0.000000 0.000042 0.000000 | 2.225289 2.411540 2.344908 0.000000 0.001802 0.000000 |
| 479.1 | A″ | 0.1706 | 2.225219 2.411644 2.343920 -0.001694 0.000912 0.000302 | 2.225219 2.411645 2.343920 0.001695 0.000911 0.000257 |
| 491.5 | A′ | 0.1794 | 2.224735 2.414292 2.343284 0.000000 0.000923 0.000000 | 2.225766 2.409160 2.345201 0.000000 0.000893 0.000000 |
| 503.3 | A′ | 0.3364 | 2.227734 2.412657 2.344873 0.000000 0.001611 0.000000 | 2.223865 2.411024 2.343566 0.000000 0.000188 0.000000 |
| 521.9 | A″ | 0.1678 | 2.225223 2.411981 2.344014 0.000221 0.000913 0.000694 | 2.225221 2.411978 2.344013 -0.000220 0.000913 -0.000134 |
| 525.2 | A′ | 0.3063 | 2.226293 2.412019 2.345214 0.000000 0.000341 0.000000 | 2.225128 2.411953 2.343660 0.000000 0.001588 0.000000 |
| 542.0 | A′ | 0.1937 | 2.225753 2.412326 2.344993 0.000000 0.000819 0.000000 | 2.225217 2.412456 2.344851 0.000000 0.000967 0.000000 |
| 548.3 | A′ | 0.3891 | 2.225113 2.412058 2.344851 0.000000 0.001120 0.000000 | 2.227002 2.412360 2.344746 0.000000 0.000913 0.000000 |
| 560.9 | A′ | 0.1801 | 2.227426 2.413158 2.347398 0.000000 0.001196 0.000000 | 2.224126 2.411130 2.342065 0.000000 0.000739 0.000000 |
| 576.9 | A′ | 0.3544 | 2.227538 2.412523 2.346021 0.000000 -0.000224 0.000000 | 2.225131 2.411849 2.343356 0.000000 0.001926 0.000000 |
| 592.4 | A′ | 0.2162 | 2.226758 2.412487 2.345471 0.000000 -0.000762 0.000000 | 2.225478 2.412384 2.344519 0.000000 0.002468 0.000000 |
| 598.5 | A′ | 0.3788 | 2.225793 2.411769 2.344129 0.000000 0.000371 0.000000 | 2.227318 2.412031 2.344425 0.000000 0.001478 0.000000 |

So the Raman tensors, in Å²/√amu, are as follows, with one for each partner of a degenerate mode.

| cm⁻¹ | Symmetry | xx | yy | zz | yz | xz | xy |
| --- | --- | --- | --- | --- | --- | --- | --- |
| 49.1 | A″ | 0.000 | 0.000 | 0.000 | -0.001 | 0.000 | 0.011 |
| 49.8 | A′ | 0.007 | -0.027 | -0.008 | 0.000 | -0.014 | 0.000 |
| 58.1 | A″ | 0.000 | 0.000 | 0.000 | 0.019 | 0.000 | 0.001 |
| 78.9 | A′ | 0.001 | -0.011 | -0.006 | 0.000 | -0.047 | 0.000 |
| 91.6 | A′ | -0.003 | 0.001 | -0.023 | 0.000 | 0.006 | 0.000 |
| 95.1 | A″ | 0.000 | 0.000 | 0.000 | -0.014 | 0.000 | 0.002 |
| 97.9 | A′ | -0.017 | -0.011 | -0.029 | 0.000 | 0.010 | 0.000 |
| 103.5 | A″ | 0.000 | 0.000 | 0.000 | 0.004 | 0.000 | -0.005 |
| 114.2 | A′ | 0.087 | 0.153 | 0.124 | 0.000 | -0.034 | 0.000 |
| 116.9 | A′ | 0.174 | 0.143 | 0.169 | 0.000 | 0.021 | 0.000 |
| 121.0 | A′ | 0.052 | 0.001 | 0.074 | 0.000 | -0.018 | 0.000 |
| 122.0 | A″ | 0.000 | 0.000 | 0.000 | 0.002 | 0.000 | 0.010 |
| 128.7 | A′ | 0.054 | -0.036 | 0.021 | 0.000 | 0.024 | 0.000 |
| 148.7 | A″ | 0.000 | 0.000 | 0.000 | 0.027 | 0.000 | 0.005 |
| 148.7 | A′ | -0.004 | 0.042 | 0.084 | 0.000 | -0.031 | 0.000 |
| 177.3 | A′ | -0.040 | -0.138 | -0.146 | 0.000 | -0.034 | 0.000 |
| 178.3 | A″ | 0.000 | 0.000 | 0.000 | -0.019 | 0.000 | 0.001 |
| 188.6 | A′ | -0.023 | -0.012 | -0.022 | 0.000 | 0.001 | 0.000 |
| 193.6 | A′ | 0.136 | 0.095 | 0.114 | 0.000 | -0.011 | 0.000 |
| 197.5 | A′ | -0.064 | -0.087 | -0.111 | 0.000 | 0.009 | 0.000 |
| 201.5 | A″ | 0.000 | 0.000 | 0.000 | -0.029 | 0.000 | -0.006 |
| 202.5 | A′ | -0.049 | -0.084 | -0.137 | 0.000 | -0.013 | 0.000 |
| 227.3 | A″ | 0.000 | 0.000 | 0.000 | -0.113 | 0.000 | -0.055 |
| 227.7 | A′ | 0.016 | 0.046 | 0.092 | 0.000 | 0.009 | 0.000 |
| 236.0 | A″ | 0.000 | 0.000 | 0.000 | 0.129 | 0.000 | -0.038 |
| 236.3 | A′ | -0.046 | -0.039 | -0.049 | 0.000 | 0.037 | 0.000 |
| 248.5 | A′ | -0.031 | -0.045 | -0.077 | 0.000 | 0.013 | 0.000 |
| 251.2 | A′ | 0.018 | 0.007 | -0.010 | 0.000 | 0.001 | 0.000 |
| 263.3 | A′ | 0.008 | -0.001 | -0.030 | 0.000 | 0.010 | 0.000 |
| 267.2 | A′ | 0.084 | 0.036 | 0.072 | 0.000 | 0.030 | 0.000 |
| 268.8 | A′ | 0.025 | -0.023 | -0.058 | 0.000 | -0.026 | 0.000 |
| 278.6 | A″ | 0.000 | 0.000 | 0.000 | 0.014 | 0.000 | -0.014 |
| 279.5 | A′ | 0.064 | 0.078 | 0.127 | 0.000 | -0.008 | 0.000 |
| 288.0 | A″ | 0.000 | 0.000 | 0.000 | 0.010 | 0.000 | -0.034 |
| 291.2 | A″ | 0.000 | 0.000 | 0.000 | 0.005 | 0.000 | -0.020 |
| 294.0 | A′ | 0.076 | 0.099 | 0.181 | 0.000 | 0.015 | 0.000 |
| 295.5 | A″ | 0.000 | 0.000 | 0.000 | -0.001 | 0.000 | -0.008 |
| 298.4 | A″ | 0.000 | 0.000 | 0.000 | 0.029 | 0.000 | -0.007 |
| 300.3 | A′ | -0.068 | -0.045 | -0.051 | 0.000 | -0.008 | 0.000 |
| 312.3 | A″ | 0.000 | 0.000 | 0.000 | -0.001 | 0.000 | 0.023 |
| 319.7 | A″ | 0.000 | 0.000 | 0.000 | -0.042 | 0.000 | -0.007 |
| 334.1 | A′ | -0.091 | 0.018 | 0.012 | 0.000 | -0.051 | 0.000 |
| 355.5 | A′ | -0.002 | 0.018 | 0.023 | 0.000 | -0.030 | 0.000 |
| 362.8 | A′ | 0.002 | 0.020 | -0.014 | 0.000 | 0.014 | 0.000 |
| 373.4 | A′ | 0.133 | 0.114 | 0.139 | 0.000 | 0.029 | 0.000 |
| 385.5 | A′ | 0.081 | 0.060 | 0.021 | 0.000 | 0.000 | 0.000 |
| 387.6 | A′ | 0.019 | -0.054 | 0.003 | 0.000 | 0.026 | 0.000 |
| 393.9 | A′ | 0.224 | 0.138 | 0.195 | 0.000 | 0.014 | 0.000 |
| 397.6 | A″ | 0.000 | 0.000 | 0.000 | -0.002 | 0.000 | 0.000 |
| 404.5 | A″ | 0.000 | 0.000 | 0.000 | -0.005 | 0.000 | 0.002 |
| 412.4 | A″ | 0.000 | 0.000 | 0.000 | -0.008 | 0.000 | 0.003 |
| 413.0 | A′ | 0.054 | 0.054 | 0.020 | 0.000 | -0.023 | 0.000 |
| 417.9 | A′ | -0.101 | -0.083 | -0.107 | 0.000 | -0.020 | 0.000 |
| 418.5 | A″ | 0.000 | 0.000 | 0.000 | 0.016 | 0.000 | -0.011 |
| 421.2 | A″ | 0.000 | 0.000 | 0.000 | 0.003 | 0.000 | 0.000 |
| 423.9 | A′ | -0.183 | -0.090 | -0.156 | 0.000 | 0.026 | 0.000 |
| 435.2 | A′ | -0.036 | -0.099 | -0.053 | 0.000 | 0.019 | 0.000 |
| 447.0 | A′ | 0.016 | 0.013 | 0.039 | 0.000 | 0.016 | 0.000 |
| 454.2 | A′ | 0.009 | 0.039 | 0.026 | 0.000 | -0.003 | 0.000 |
| 460.2 | A′ | 0.054 | 0.056 | 0.053 | 0.000 | 0.000 | 0.000 |
| 466.0 | A′ | 0.015 | 0.016 | -0.044 | 0.000 | -0.061 | 0.000 |
| 479.1 | A″ | 0.000 | 0.000 | 0.000 | -0.221 | 0.000 | 0.003 |
| 491.5 | A′ | -0.064 | 0.318 | -0.119 | 0.000 | 0.002 | 0.000 |
| 503.3 | A′ | 0.128 | 0.054 | 0.043 | 0.000 | 0.047 | 0.000 |
| 521.9 | A″ | 0.000 | 0.000 | 0.000 | 0.029 | 0.000 | 0.055 |
| 525.2 | A′ | 0.042 | 0.002 | 0.056 | 0.000 | -0.045 | 0.000 |
| 542.0 | A′ | 0.031 | -0.007 | 0.008 | 0.000 | -0.008 | 0.000 |
| 548.3 | A′ | -0.054 | -0.009 | 0.003 | 0.000 | 0.006 | 0.000 |
| 560.9 | A′ | 0.204 | 0.125 | 0.329 | 0.000 | 0.028 | 0.000 |
| 576.9 | A′ | 0.076 | 0.021 | 0.084 | 0.000 | -0.067 | 0.000 |
| 592.4 | A′ | 0.066 | 0.005 | 0.049 | 0.000 | -0.166 | 0.000 |
| 598.5 | A′ | -0.045 | -0.008 | -0.009 | 0.000 | -0.033 | 0.000 |

## The lines of a powder

A powder sees only a tensor's mean a and its anisotropy γ, summed in squares over any partners. The activity, here for each primitive cell, is 45a² + 7γ², and the depolarisation ratio is 3γ²/(45a² + 4γ²), which is 0.75 unless the mode keeps the whole symmetry. For the strongest line, at 117 cm⁻¹ (A′), a² = 0.0262 and γ² = 0.0022 Å⁴/amu, so 45a² + 7γ² = 1.19. A line's area is the activity times (ν₀ − ν)⁴ (n + 1)/ν, where ν₀ is the laser's 18,797 cm⁻¹ and n is the mode's occupation, here 1.330 at 300 K. These modes include polar ones. Light that is sent straight back makes a wave along its own path, whose field mixes those modes and moves some of their scattering to other frequencies. So the waves were found for 300 directions, and each one's scattering was shared among the modes that it is made of, with a weight of 1/(1 + (Δ/15 cm⁻¹)⁴) for its distance Δ from each. That usually lowers a polar line's activity, and mixing can raise it. The depolarisation ratios are those of the plain tensors. For this line the activity that is seen becomes 1.18. As the share of the light that is sent straight back, this line's is 5.99 × 10⁻⁹ per cm and steradian.

| cm⁻¹ | Symmetry | a² | γ² | Activity (Å⁴/amu) | Activity seen | Depolarisation | Area (strongest = 100) | Kinetic energy and motion |
| --- | --- | --- | --- | --- | --- | --- | --- | --- |
| 49.1 | A″ | 0 | 0.0004 | 0.0028 | 0.0028 | 0.75 | 1.2 | Zn 48%, F 38% |
| 49.8 | A′ | 0.0001 | 0.0015 | 0.0144 | 0.0141 | 0.45 | 5.7 | F 42%, Zn 34%, Mg 20% |
| 58.1 | A″ | 0 | 0.0011 | 0.0078 | 0.0080 | 0.75 | 2.4 | Zn 42%, F 31%, Mg 19% |
| 78.9 | A′ | 0 | 0.0068 | 0.0488 | 0.0494 | 0.72 | 8.5 | F 49%, Zn 34%, Mg 16% |
| 91.6 | A′ | 0.0001 | 0.0006 | 0.0073 | 0.0076 | 0.32 | 1.0 | F 94% |
| 95.1 | A″ | 0 | 0.0006 | 0.0041 | 0.0041 | 0.75 | 0.5 | Zn 62%, F 25% |
| 97.9 | A′ | 0.0004 | 0.0005 | 0.0201 | 0.0197 | 0.09 | 2.3 | F 45%, Zn 31%, Mg 20% |
| 103.5 | A″ | 0 | 0.0001 | 0.0009 | 0.0008 | 0.75 | 0.1 | Zn 48%, F 27%, Mg 18% |
| 114.2 | A′ | 0.0147 | 0.0068 | 0.710 | 0.715 | 0.03 | 63.1 | F 59%, Zn 26% |
| 116.9 | A′ | 0.0262 | 0.0022 | 1.19 | 1.18 | 0.01 | 100.0 | F 60%, Zn 23%, Mg 16% |
| 121.0 | A′ | 0.0018 | 0.0052 | 0.116 | 0.116 | 0.15 | 9.3 | F 67%, Zn 25% |
| 122.0 | A″ | 0 | 0.0003 | 0.0023 | 0.0023 | 0.75 | 0.2 | Zn 59%, F 24% |
| 128.7 | A′ | 0.0002 | 0.0081 | 0.0642 | 0.0652 | 0.60 | 4.7 | F 55%, Zn 36% |
| 148.7 | A″ | 0 | 0.0022 | 0.0155 | 0.0455 | 0.75 | 2.5 | F 49%, Mg 37% |
| 148.7 | A′ | 0.0017 | 0.0086 | 0.135 | 0.102 | 0.24 | 5.7 | F 51%, Zn 45% |
| 177.3 | A′ | 0.0116 | 0.0140 | 0.622 | 0.637 | 0.07 | 26.3 | F 49%, Zn 45% |
| 178.3 | A″ | 0 | 0.0010 | 0.0073 | 0.0078 | 0.75 | 0.3 | F 50%, Mg 45% |
| 188.6 | A′ | 0.0004 | 0.0001 | 0.0173 | 0.0295 | 0.02 | 1.1 | F 51%, Zn 37% |
| 193.6 | A′ | 0.0132 | 0.0016 | 0.606 | 0.557 | 0.01 | 19.9 | F 46%, Zn 41% |
| 197.5 | A′ | 0.0076 | 0.0019 | 0.356 | 0.514 | 0.02 | 17.8 | F 58%, Zn 22%, Mg 19% |
| 201.5 | A″ | 0 | 0.0026 | 0.0180 | 0.0187 | 0.75 | 0.6 | Mg 52%, F 47% |
| 202.5 | A′ | 0.0081 | 0.0063 | 0.408 | 0.244 | 0.05 | 8.1 | F 66%, Zn 28% |
| 227.3 | A″ | 0 | 0.0477 | 0.334 | 0.316 | 0.75 | 8.7 | F 88% |
| 227.7 | A′ | 0.0027 | 0.0047 | 0.152 | 0.175 | 0.10 | 4.8 | F 62%, Zn 29% |
| 236.0 | A″ | 0 | 0.0540 | 0.378 | 0.289 | 0.75 | 7.5 | F 97% |
| 236.3 | A′ | 0.0020 | 0.0042 | 0.118 | 0.182 | 0.12 | 4.7 | F 51%, Zn 37% |
| 248.5 | A′ | 0.0026 | 0.0022 | 0.133 | 0.110 | 0.05 | 2.6 | F 63%, Zn 21% |
| 251.2 | A′ | 0 | 0.0006 | 0.0053 | 0.0484 | 0.48 | 1.1 | F 66%, Mg 28% |
| 263.3 | A′ | 0.0001 | 0.0015 | 0.0127 | 0.0512 | 0.52 | 1.1 | F 71%, Mg 26% |
| 267.2 | A′ | 0.0041 | 0.0045 | 0.216 | 0.200 | 0.07 | 4.3 | F 61%, Zn 20%, Mg 19% |
| 268.8 | A′ | 0.0003 | 0.0072 | 0.0658 | 0.0937 | 0.49 | 2.0 | F 68%, Zn 23% |
| 278.6 | A″ | 0 | 0.0011 | 0.0079 | 0.0948 | 0.75 | 1.9 | F 89% |
| 279.5 | A′ | 0.0080 | 0.0034 | 0.385 | 0.202 | 0.03 | 4.0 | F 67%, Mg 19% |
| 288.0 | A″ | 0 | 0.0038 | 0.0264 | 0.0316 | 0.75 | 0.6 | F 98%; stretches Mg–F |
| 291.2 | A″ | 0 | 0.0013 | 0.0090 | 0.0128 | 0.75 | 0.2 | F 95%; stretches Mg–F |
| 294.0 | A′ | 0.0141 | 0.0098 | 0.703 | 0.560 | 0.04 | 10.3 | F 84% |
| 295.5 | A″ | 0 | 0.0002 | 0.0014 | 0.0743 | 0.75 | 1.4 | F 96%; stretches Mg–F |
| 298.4 | A″ | 0 | 0.0026 | 0.0181 | 0.0183 | 0.75 | 0.3 | F 98%; stretches Mg–F |
| 300.3 | A′ | 0.0030 | 0.0006 | 0.139 | 0.193 | 0.01 | 3.4 | F 49%, Zn 34%, Mg 16% |
| 312.3 | A″ | 0 | 0.0016 | 0.0115 | 0.0232 | 0.75 | 0.4 | F 82% |
| 319.7 | A″ | 0 | 0.0053 | 0.0373 | 0.0450 | 0.75 | 0.7 | F 83% |
| 334.1 | A′ | 0.0004 | 0.0190 | 0.152 | 0.127 | 0.60 | 1.9 | F 90% |
| 355.5 | A′ | 0.0002 | 0.0033 | 0.0310 | 0.0343 | 0.47 | 0.5 | F 51%, Mg 44% |
| 362.8 | A′ | 0 | 0.0015 | 0.0105 | 0.0256 | 0.71 | 0.3 | F 49%, Mg 47% |
| 373.4 | A′ | 0.0166 | 0.0031 | 0.767 | 0.655 | 0.01 | 8.5 | F 57%, Mg 36% |
| 385.5 | A′ | 0.0029 | 0.0028 | 0.150 | 0.186 | 0.06 | 2.3 | F 61%, Mg 26% |
| 387.6 | A′ | 0.0001 | 0.0064 | 0.0503 | 0.100 | 0.62 | 1.2 | F 56%, Mg 34% |
| 393.9 | A′ | 0.0345 | 0.0063 | 1.60 | 1.32 | 0.01 | 15.7 | F 56%, Mg 40%; stretches Mg–F |
| 397.6 | A″ | 0 | 0 | 0.0001 | 0.295 | 0.75 | 3.5 | Mg 59%, F 41%; stretches Mg–F |
| 404.5 | A″ | 0 | 0.0001 | 0.0006 | 0.0143 | 0.75 | 0.2 | Mg 55%, F 45%; stretches Mg–F |
| 412.4 | A″ | 0 | 0.0002 | 0.0015 | 0.0859 | 0.75 | 1.0 | Mg 50%, F 50%; stretches Mg–F |
| 413.0 | A′ | 0.0018 | 0.0027 | 0.100 | 0.156 | 0.09 | 1.7 | F 47%, Mg 40% |
| 417.9 | A′ | 0.0094 | 0.0017 | 0.436 | 0.340 | 0.01 | 3.7 | Mg 66%, F 31%; stretches Mg–F |
| 418.5 | A″ | 0 | 0.0011 | 0.0079 | 0.0321 | 0.75 | 0.4 | F 53%, Mg 47%; stretches Mg–F |
| 421.2 | A″ | 0 | 0 | 0.0002 | 0.106 | 0.75 | 1.2 | F 55%, Mg 45%; stretches Mg–F |
| 423.9 | A′ | 0.0204 | 0.0089 | 0.981 | 0.473 | 0.03 | 5.1 | F 71% |
| 435.2 | A′ | 0.0039 | 0.0042 | 0.206 | 0.201 | 0.07 | 2.1 | F 68%, Mg 29%; stretches Mg–F |
| 447.0 | A′ | 0.0005 | 0.0014 | 0.0332 | 0.0423 | 0.15 | 0.4 | F 66%, Mg 33%; stretches Mg–F |
| 454.2 | A′ | 0.0006 | 0.0007 | 0.0322 | 0.123 | 0.07 | 1.2 | F 68%, Mg 32%; stretches Mg–F |
| 460.2 | A′ | 0.0029 | 0 | 0.131 | 0.101 | 0.00 | 1.0 | F 69%, Mg 30%; stretches Mg–F |
| 466.0 | A′ | 0 | 0.0147 | 0.104 | 0.171 | 0.74 | 1.6 | F 62%, Mg 22%; stretches Mg–F |
| 479.1 | A″ | 0 | 0.146 | 1.02 | 0.623 | 0.75 | 5.7 | O 83%, Zn 15%; stretches Zn–O |
| 491.5 | A′ | 0.0020 | 0.170 | 1.28 | 0.912 | 0.66 | 8.0 | O 80%; stretches Zn–O |
| 503.3 | A′ | 0.0056 | 0.0130 | 0.345 | 0.396 | 0.13 | 3.4 | F 74%; stretches Mg–F |
| 521.9 | A″ | 0 | 0.0116 | 0.0811 | 0.0870 | 0.75 | 0.7 | O 86%; stretches Zn–O |
| 525.2 | A′ | 0.0011 | 0.0085 | 0.111 | 0.125 | 0.30 | 1.0 | F 75%; stretches Mg–F |
| 542.0 | A′ | 0.0001 | 0.0013 | 0.0142 | 0.0197 | 0.39 | 0.2 | O 72%, F 20%; stretches Zn–O |
| 548.3 | A′ | 0.0004 | 0.0028 | 0.0376 | 0.0447 | 0.29 | 0.3 | F 64%, Mg 25%; stretches Mg–F |
| 560.9 | A′ | 0.0482 | 0.0342 | 2.41 | 2.40 | 0.04 | 17.7 | O 72%, F 19%; stretches Zn–O |
| 576.9 | A′ | 0.0036 | 0.0171 | 0.283 | 0.254 | 0.22 | 1.8 | F 50%, Mg 36%; stretches Mg–F |
| 592.4 | A′ | 0.0016 | 0.0857 | 0.672 | 0.525 | 0.62 | 3.6 | O 48%, F 24%, Mg 19%; stretches Zn–O and Mg–F |
| 598.5 | A′ | 0.0004 | 0.0045 | 0.0503 | 0.101 | 0.37 | 0.7 | F 49%, Mg 48%; stretches Mg–F |

The Raman tensors are static ones, which hold for a laser well below the crystal's electronic transitions. On its k-mesh, r²SCAN+rVV10 gives 2.56 eV for both the gap and the smallest direct gap. The r²SCAN run for the field gives a gap of 2.61 eV on its own mesh. HSE06 gives 4.01 eV, on the mesh of its run in a field. The laser's 2.33 eV is 0.23 eV below the smallest calculated gap, where the approach to resonance can already strengthen some lines more than others.

These gaps are only a guide to where absorption starts, since semilocal functionals tend to make gaps too small, a k-mesh can miss the band edges, and excitons are left out. The modes' frequencies and symmetries don't depend on the laser, but the strengths are those of scattering far from resonance, and a spectrum measured with this laser may have different ones.

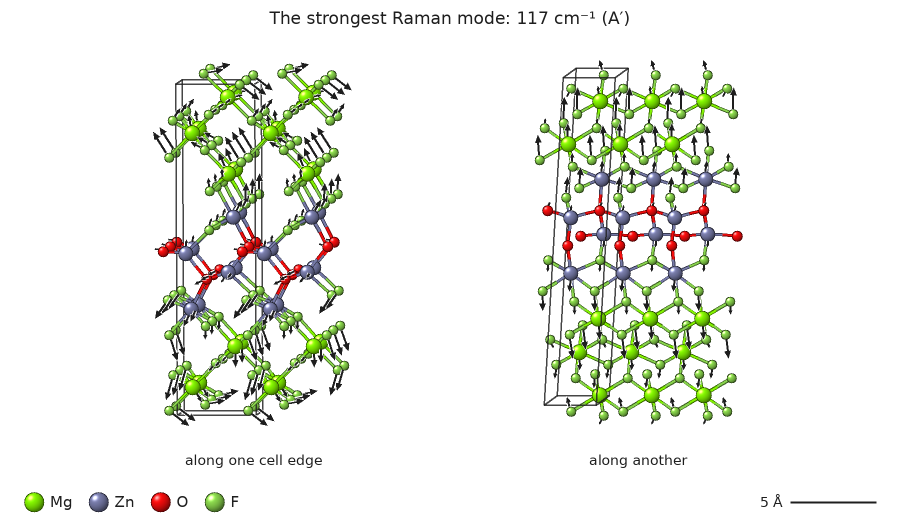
The strongest Raman mode of polymorph F1 of Mg5Zn4O2F14, at 117 cm⁻¹ (A′). Its kinetic energy and motion: F 60%, Zn 23%, Mg 16%. The arrows give the atoms' displacements, much enlarged and seen along two edges of the cell. Those under 15% of the largest are left out.

With each line a Lorentzian of 6 cm⁻¹, an assumed width, the spectrum's peaks are as follows, in % of the tallest.

| cm⁻¹ | Height |
| --- | --- |
| 50 | 5.4 |
| 58 | 2.8 |
| 79 | 7.0 |
| 116 | 100.0 |
| 149 | 7.3 |
| 177 | 20.1 |
| 194 | 21.1 |
| 196 | 20.9 |
| 228 | 11.0 |
| 236 | 10.2 |
| 249 | 3.4 |
| 268 | 5.2 |
| 279 | 5.1 |
| 294 | 9.2 |
| 311 | 1.0 |
| 320 | 1.0 |
| 334 | 1.7 |
| 356 | 0.8 |
| 374 | 6.5 |
| 394 | 12.8 |
| 418 | 4.9 |
| 424 | 5.2 |
| 435 | 2.1 |
| 447 | 0.9 |
| 454 | 1.4 |
| 460 | 1.4 |
| 466 | 1.8 |
| 479 | 4.5 |
| 492 | 6.2 |
| 503 | 2.9 |
| 524 | 1.2 |
| 561 | 12.6 |
| 577 | 1.8 |
| 592 | 2.8 |

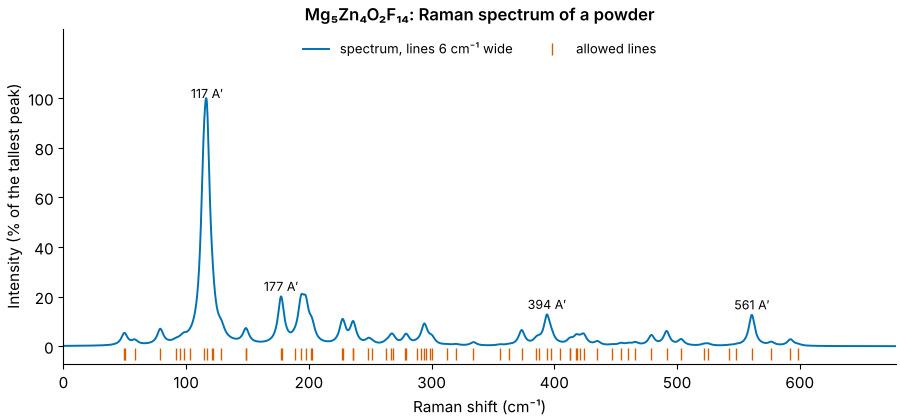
The Stokes Raman spectrum of a powder of polymorph F1 of Mg5Zn4O2F14, for a laser at 532 nm and 300 K, with resonance left out, with an assumed width of 6 cm⁻¹. The ticks mark every real line that symmetry allows.

## Error bars

Strong modes were repeated from a mesh of 9×6×2, which returned:

| cm⁻¹ | Symmetry | Q | At +Q | At −Q |
| --- | --- | --- | --- | --- |
| 116.9 | A′ | 0.3903 | 2.228766 2.421140 2.349283 0.000000 0.001263 0.000000 | 2.222642 2.415870 2.343257 0.000000 0.000526 0.000000 |
| 479.1 | A″ | 0.1706 | 2.225662 2.418500 2.346182 -0.001683 0.000886 0.000034 | 2.225662 2.418500 2.346182 0.001683 0.000886 -0.000012 |

For the mode at 117 cm⁻¹ (A′), the tensor above, which is averaged over the symmetry, has a summed square of 0.08009 Å⁴/amu. Times (8πQ/V)², with V = 279.53 Å³, that is 9.861e-05 for the change in ε∞. The repeat gives 0.0001027, which differs by 5%, rounded up. For the mode at 479 cm⁻¹ (A″), the tensor above, which is averaged over the symmetry, has a summed square of 0.09761 Å⁴/amu. Times (8πQ/V)², with V = 279.53 Å³, that is 2.297e-05 for the change in ε∞. The repeat gives 2.266e-05, which differs by 2%, rounded up. The areas are uncertain by about as much.

The error bars are numerical, and rounded up. They leave out the functional's own error, which is usually the larger, and all effects of temperature.

```
Our DFT code, r²SCAN, the Raman tensors by third-order perturbation theory: 25 atoms (Cm at rest), 8×5×2 k-points, 500 eV, 3.9 min on one NVIDIA H100 GPU
Our DFT code, r²SCAN, ε∞ of a frozen mode: 25 atoms (Cm at rest), 6×4×1 k-points, 500 eV, 23 s (median of 144 runs) on one NVIDIA H100 GPU
Our DFT code, r²SCAN, ε∞ of a frozen mode, from a finer mesh: 25 atoms (Cm at rest), 9×6×2 k-points, 500 eV, 73 s (median of 4 runs) on one NVIDIA H100 GPU
```

## Limits

The polarisability is the static one. Widths are assumed, and overtones and longitudinal lines are left out.
